# Core-level photoemission: MgTiH2N, polymorph S1

The nominal charges in MgTiH2N are Mg +2, Ti +3, H -1 and N -3.

A core electron's binding energy is the cost of taking it out, and has two parts. The first is the depth of its level in the ground state, which follows the electrostatic potential at the atom. The second is the energy that the other electrons gain as they screen the hole. The second's change between crystals can outweigh the first's, so both are calculated. What the hole adds to the depth is E(hole) − E(ground) + the level in that supercell + the images' correction, or in a metal less the Fermi level in place of that correction. Softer PAW files move the zero of all levels, so a supercell's level differs from that in the crystal's own cell.

The depths come from the crystal's own cell, in r²SCAN at a cutoff of 500 eV, on the structure that r²SCAN+rVV10 relaxed. They are repeated in LAK, a meta-GGA of another design, for an error bar. A level includes exchange and correlation, and feels the potential over its own shell, so its shifts differ from shell to shell, and from those of the electrostatic potential at the core. The holes are made one at a time in supercells, in the same functional at 450 eV with the atoms held, and with softer PAW files for the atoms that only screen. They are made on sites that are picked to differ in depth and in neighbours, and each other site takes the screening of the one that is most like it in both.

Every energy with a hole holds a constant of that atom's PAW file, so the sums below aren't binding energies, and only their differences between crystals or sites have meaning. Each crystal's energies are counted from its own valence top, or from its Fermi level if it has no gap. A spectrometer counts from the Fermi level, whose place in a gap depends on the sample, so a measurement would shift all of one insulator's lines together, and their spacings are the safer test. Spin–orbit partners, multiplets and satellites aren't calculated.

Ordering of polymorph S1: S1, Cc, 60 atoms, standing for orderings with 100% of the polymorph's weight at 300 K. Taken as metals: MgTiH2N, TiN.

For reference, MgH2 and TiN are relaxed in the same way and put through the same calculation. They made up the lowest mixture of competing phases at 0 K in the learned potential of the structure search. DFT may favour another mixture, so a sample that split could hold other phases, with other spectra.

## MgTiH2N, polymorph S1

Within 0.02 Å its space group is Cc, and its cell of 60 atoms has these vectors in Å, which fix x, y and z: a₁ = (4.5297, -2.6155, -0.0002); a₂ = (4.5297, 2.6155, -0.0002); a₃ = (-3.0184, 0.0000, 22.4602). Each atom's number in VASP's tables for this cell (a supercell has its own), its site and its fractional coordinates are:

```
  1 H1    0.54716 0.70390 0.65139
  2 H2    0.94511 0.77820 0.85999
  3 H3    0.91526 0.36914 0.70129
  4 H4    0.60327 0.72991 0.77453
  5 H1    0.70390 0.54716 0.15139
  6 H5    0.44507 0.61169 0.35997
  7 H3    0.36914 0.91526 0.20129
  8 H4    0.72991 0.60328 0.27453
  9 H6    0.20880 0.38044 0.65132
 10 H5    0.61169 0.44507 0.85997
 11 H7    0.53564 0.05895 0.70130
 12 H8    0.24989 0.43666 0.77454
 13 H6    0.38044 0.20880 0.15132
 14 H9    0.10993 0.27670 0.35479
 15 H7    0.05895 0.53564 0.20130
 16 H8    0.43666 0.24989 0.27454
 17 H10   0.87061 0.04213 0.65137
 18 H9    0.27670 0.10993 0.85479
 19 H11   0.22546 0.74854 0.70128
 20 H12   0.89656 0.08329 0.77455
 21 H10   0.04213 0.87061 0.15137
 22 H2    0.77820 0.94511 0.35999
 23 H11   0.74854 0.22546 0.20128
 24 H12   0.08329 0.89656 0.27455
 25 N1    0.64333 0.14484 0.95983
 26 N2    0.84625 0.68014 0.56442
 27 N3    0.81339 0.31165 0.45982
 28 N4    0.34655 0.51342 0.06443
 29 N3    0.31165 0.81339 0.95982
 30 N4    0.51342 0.34655 0.56443
 31 N5    0.47649 0.98012 0.45982
 32 N6    0.01302 0.17985 0.06456
 33 N5    0.98012 0.47649 0.95982
 34 N6    0.17985 0.01302 0.56456
 35 N1    0.14484 0.64333 0.45983
 36 N2    0.68014 0.84625 0.06442
 37 Mg1   0.90299 0.73640 0.73383
 38 Mg2   0.63022 0.78862 0.90316
 39 Mg3   0.40307 0.56967 0.23383
 40 Mg2   0.78862 0.63022 0.40316
 41 Mg3   0.56967 0.40307 0.73383
 42 Mg4   0.29285 0.46342 0.90316
 43 Mg5   0.07771 0.24436 0.25784
 44 Mg4   0.46342 0.29285 0.40316
 45 Mg5   0.24436 0.07771 0.75784
 46 Mg6   0.95530 0.12599 0.90298
 47 Mg1   0.73640 0.90299 0.23383
 48 Mg6   0.12599 0.95530 0.40298
 49 Ti1   0.66355 0.49477 0.01241
 50 Ti2   0.86573 0.36343 0.61839
 51 Ti1   0.49477 0.66355 0.51241
 52 Ti2   0.36343 0.86573 0.11839
 53 Ti3   0.32785 0.16235 0.01179
 54 Ti4   0.52994 0.03136 0.61839
 55 Ti3   0.16235 0.32785 0.51179
 56 Ti4   0.03136 0.52994 0.11839
 57 Ti5   0.99587 0.83022 0.01240
 58 Ti6   0.19784 0.69877 0.61838
 59 Ti5   0.83022 0.99587 0.51240
 60 Ti6   0.69877 0.19784 0.11838
```

| Site | Atoms in the cell | Neighbours (within 1.2 times either atom's nearest, as they are or scaled by covalent radii, with no atom but hydrogen between; a cation among anions lists only those) |
| --- | --- | --- |
| H1 | 2 | 3 Ti at 1.88–1.90 Å; 3 H at 2.04–2.15 Å |
| H2 | 2 | 3 Mg at 1.98 Å |
| H3 | 2 | 1 Ti at 1.87 Å; 3 Mg at 1.95–2.06 Å; 3 H at 2.04–2.15 Å |
| H4 | 2 | 3 Mg at 1.89–1.92 Å |
| H5 | 2 | 3 Mg at 1.98 Å |
| H6 | 2 | 3 Ti at 1.87–1.90 Å; 3 H at 2.04–2.15 Å |
| H7 | 2 | 1 Ti at 1.87 Å; 3 Mg at 1.95–2.06 Å; 3 H at 2.04–2.15 Å |
| H8 | 2 | 3 Mg at 1.89–1.92 Å |
| H9 | 2 | 4 Mg at 2.07–2.18 Å |
| H10 | 2 | 3 Ti at 1.88–1.90 Å; 3 H at 2.04–2.15 Å |
| H11 | 2 | 1 Ti at 1.87 Å; 3 Mg at 1.95–2.06 Å; 3 H at 2.04–2.15 Å |
| H12 | 2 | 3 Mg at 1.89–1.92 Å |
| N1 | 2 | 3 Ti at 2.10–2.11 Å; 3 Mg at 2.15–2.16 Å |
| N2 | 2 | 6 Ti at 2.10–2.13 Å |
| N3 | 2 | 3 Ti at 2.09–2.11 Å; 3 Mg at 2.15–2.17 Å |
| N4 | 2 | 6 Ti at 2.10–2.13 Å |
| N5 | 2 | 3 Ti at 2.09–2.11 Å; 3 Mg at 2.15–2.17 Å |
| N6 | 2 | 6 Ti at 2.10–2.12 Å |
| Mg1 | 2 | 6 H at 1.92–1.95 Å |
| Mg2 | 2 | 3 H at 1.99–2.07 Å; 3 N at 2.15–2.16 Å |
| Mg3 | 2 | 6 H at 1.92–1.95 Å |
| Mg4 | 2 | 3 H at 1.99–2.07 Å; 3 N at 2.15–2.16 Å |
| Mg5 | 2 | 7 H at 1.89–2.18 Å |
| Mg6 | 2 | 3 H at 1.98–2.07 Å; 3 N at 2.15–2.17 Å |
| Ti1 | 2 | 6 N at 2.10–2.11 Å |
| Ti2 | 2 | 4 H at 1.87–1.90 Å; 3 N at 2.12–2.13 Å |
| Ti3 | 2 | 6 N at 2.09–2.11 Å |
| Ti4 | 2 | 4 H at 1.87–1.90 Å; 3 N at 2.12–2.13 Å |
| Ti5 | 2 | 6 N at 2.10–2.11 Å |
| Ti6 | 2 | 4 H at 1.87–1.90 Å; 3 N at 2.12–2.13 Å |

The ground state in r²SCAN, on a 7×7×2 mesh, where the Fermi level is at 7.0343 eV. Its core levels, by atom, are:

```
       N       E                     dE             d eps       ncg     rms          rms(c)
DAV:  10    -0.478902010917E+03    0.41837E-05   -0.71739E-05 12112   0.821E-02
   1 F= -.47890201E+03 E0= -.47888861E+03  d E =-.267972E-01

the core state eigenenergies are
   1-
   2-
   3-
   4-
   5-
   6-
   7-
   8-
   9-
  10-
  11-
  12-
  13-
  14-
  15-
  16-
  17-
  18-
  19-
  20-
  21-
  22-
  23-
  24-
  25-  1s   -380.4669
  26-  1s   -381.7314
  27-  1s   -380.4665
  28-  1s   -381.7323
  29-  1s   -380.4665
  30-  1s   -381.7323
  31-  1s   -380.4666
  32-  1s   -381.7607
  33-  1s   -380.4666
  34-  1s   -381.7607
  35-  1s   -380.4669
  36-  1s   -381.7314
  37-  1s  -1271.5213  2s    -75.9788  2p    -42.1019
  38-  1s  -1270.6828  2s    -75.1394  2p    -41.2632
  39-  1s  -1271.5213  2s    -75.9788  2p    -42.1019
  40-  1s  -1270.6828  2s    -75.1394  2p    -41.2632
  41-  1s  -1271.5213  2s    -75.9788  2p    -42.1019
  42-  1s  -1270.6836  2s    -75.1401  2p    -41.2639
  43-  1s  -1271.9508  2s    -76.3242  2p    -42.4468
  44-  1s  -1270.6836  2s    -75.1401  2p    -41.2639
  45-  1s  -1271.9508  2s    -76.3242  2p    -42.4468
  46-  1s  -1270.6939  2s    -75.1493  2p    -41.2731
  47-  1s  -1271.5213  2s    -75.9788  2p    -42.1019
  48-  1s  -1270.6939  2s    -75.1493  2p    -41.2731
  49-  1s  -4902.6305  2s   -540.1129  2p   -447.9907
  50-  1s  -4902.1260  2s   -539.3907  2p   -447.2862
  51-  1s  -4902.6305  2s   -540.1129  2p   -447.9907
  52-  1s  -4902.1260  2s   -539.3907  2p   -447.2862
  53-  1s  -4902.6212  2s   -540.1155  2p   -447.9923
  54-  1s  -4902.1222  2s   -539.3869  2p   -447.2823
  55-  1s  -4902.6212  2s   -540.1155  2p   -447.9923
  56-  1s  -4902.1222  2s   -539.3869  2p   -447.2823
  57-  1s  -4902.6293  2s   -540.1120  2p   -447.9898
  58-  1s  -4902.1261  2s   -539.3903  2p   -447.2858
  59-  1s  -4902.6293  2s   -540.1120  2p   -447.9898
  60-  1s  -4902.1261  2s   -539.3903  2p   -447.2858
```

The ground state in LAK, on a 7×7×2 mesh, where the Fermi level is at 7.2829 eV. Its core levels, by atom, are:

```
       N       E                     dE             d eps       ncg     rms          rms(c)
DAV:  11    -0.286606660297E+03    0.11448E-04   -0.63752E-05 12376   0.782E-02
   1 F= -.28660666E+03 E0= -.28659348E+03  d E =-.263555E-01

the core state eigenenergies are
   1-
   2-
   3-
   4-
   5-
   6-
   7-
   8-
   9-
  10-
  11-
  12-
  13-
  14-
  15-
  16-
  17-
  18-
  19-
  20-
  21-
  22-
  23-
  24-
  25-  1s   -380.7499
  26-  1s   -382.0369
  27-  1s   -380.7507
  28-  1s   -382.0380
  29-  1s   -380.7507
  30-  1s   -382.0380
  31-  1s   -380.7503
  32-  1s   -382.0717
  33-  1s   -380.7503
  34-  1s   -382.0717
  35-  1s   -380.7499
  36-  1s   -382.0369
  37-  1s  -1273.1603  2s    -77.5229  2p    -43.2135
  38-  1s  -1272.4223  2s    -76.7771  2p    -42.4682
  39-  1s  -1273.1602  2s    -77.5229  2p    -43.2134
  40-  1s  -1272.4223  2s    -76.7771  2p    -42.4682
  41-  1s  -1273.1602  2s    -77.5229  2p    -43.2134
  42-  1s  -1272.4232  2s    -76.7778  2p    -42.4690
  43-  1s  -1273.6190  2s    -77.9049  2p    -43.5933
  44-  1s  -1272.4232  2s    -76.7778  2p    -42.4690
  45-  1s  -1273.6190  2s    -77.9049  2p    -43.5933
  46-  1s  -1272.4327  2s    -76.7865  2p    -42.4776
  47-  1s  -1273.1603  2s    -77.5229  2p    -43.2135
  48-  1s  -1272.4327  2s    -76.7865  2p    -42.4776
  49-  1s  -4910.7980  2s   -543.9325  2p   -452.1506
  50-  1s  -4910.2587  2s   -543.1853  2p   -451.4180
  51-  1s  -4910.7980  2s   -543.9325  2p   -452.1506
  52-  1s  -4910.2587  2s   -543.1853  2p   -451.4180
  53-  1s  -4910.7951  2s   -543.9405  2p   -452.1577
  54-  1s  -4910.2602  2s   -543.1866  2p   -451.4193
  55-  1s  -4910.7951  2s   -543.9405  2p   -452.1577
  56-  1s  -4910.2602  2s   -543.1866  2p   -451.4193
  57-  1s  -4910.7982  2s   -543.9329  2p   -452.1509
  58-  1s  -4910.2574  2s   -543.1840  2p   -451.4167
  59-  1s  -4910.7982  2s   -543.9329  2p   -452.1509
  60-  1s  -4910.2574  2s   -543.1840  2p   -451.4167
```

A level's depth is the Fermi level less its own energy:

| Site | Shell | Depth in r²SCAN (eV) | Depth in LAK (eV) |
| --- | --- | --- | --- |
| N1 | 1s | 387.501 | 388.033 |
| N2 | 1s | 388.766 | 389.320 |
| N3 | 1s | 387.501 | 388.034 |
| N4 | 1s | 388.767 | 389.321 |
| N5 | 1s | 387.501 | 388.033 |
| N6 | 1s | 388.795 | 389.355 |
| Mg1 | 2p | 49.136 | 50.496 |
| Mg2 | 2p | 48.297 | 49.751 |
| Mg3 | 2p | 49.136 | 50.496 |
| Mg4 | 2p | 48.298 | 49.752 |
| Mg5 | 2p | 49.481 | 50.876 |
| Mg6 | 2p | 48.307 | 49.760 |
| Ti1 | 2p | 455.025 | 459.433 |
| Ti2 | 2p | 454.320 | 458.701 |
| Ti3 | 2p | 455.027 | 459.441 |
| Ti4 | 2p | 454.317 | 458.702 |
| Ti5 | 2p | 455.024 | 459.434 |
| Ti6 | 2p | 454.320 | 458.700 |

Its holes are made in a supercell of 180 atoms, in which a hole's images lie at least 9.1 Å away. It has no gap, so the electron stays in the cell, at the Fermi level.

The hole in N1 gave nothing, since the electrons didn't settle.

A hole in N2's 1s shell, on a 4×4×2 mesh. The settings with the hole are below, and then the last cycles without it and with it.

```
ENCUT = 450
LREAL = Auto
NBANDS = 423
ISMEAR = 0
SIGMA = 0.1
METAGGA = R2SCAN
ICORELEVEL = 2
CLNT = 2
CLN = 1
CLL = 0
CLZ = 1
NELECT = 685.0

       N       E                     dE             d eps       ncg     rms          rms(c)
DAV:   9    -0.135380807005E+04    0.14512E-03   -0.74535E-03 23415   0.180E-01    0.140E-01
DAV:  10    -0.135380809981E+04   -0.29752E-04   -0.14737E-03 21615   0.138E-01
   1 F= -.13538081E+04 E0= -.13537695E+04  d E =-.772188E-01
the core state eigenenergies are
  73-  1s   -383.0254

       N       E                     dE             d eps       ncg     rms          rms(c)
DAV:  16    -0.143628593356E+04    0.21707E-03   -0.25550E-03 24015   0.139E-01    0.113E-01
DAV:  17    -0.143628586215E+04    0.71413E-04   -0.53496E-04 18630   0.467E-02
   1 F= -.14362859E+04 E0= -.14362422E+04  d E =-.873233E-01
```

VASP's list of core levels for the supercell without the hole has it at -383.0254 eV, and that run has its Fermi level at 5.7839 eV. So the hole adds (-1436.242) − (-1353.769) + (-383.025) − (5.784) = -471.282 eV to the level's depth.

A hole in Mg1's 2p shell, on a 4×4×2 mesh. The settings with the hole are below, and then the last cycles without it and with it.

```
ENCUT = 450
LREAL = Auto
NBANDS = 423
ISMEAR = 0
SIGMA = 0.1
METAGGA = R2SCAN
ICORELEVEL = 2
CLNT = 3
CLN = 2
CLL = 1
CLZ = 1
NELECT = 685.0

       N       E                     dE             d eps       ncg     rms          rms(c)
DAV:   9    -0.135381590042E+04   -0.16039E-03   -0.61978E-03 22395   0.166E-01    0.137E-01
DAV:  10    -0.135381588335E+04    0.17069E-04   -0.13178E-03 21735   0.134E-01
   1 F= -.13538159E+04 E0= -.13537773E+04  d E =-.772065E-01
the core state eigenenergies are
 109-  1s  -1272.7820  2s    -77.2390  2p    -43.3621

       N       E                     dE             d eps       ncg     rms          rms(c)
DAV:  16    -0.134269763097E+04    0.66271E-05   -0.19998E-03 20445   0.677E-02    0.780E-02
DAV:  17    -0.134269764696E+04   -0.15991E-04   -0.58743E-04 17595   0.429E-02
   1 F= -.13426976E+04 E0= -.13426520E+04  d E =-.912149E-01
```

VASP's list of core levels for the supercell without the hole has it at -43.3621 eV, and that run has its Fermi level at 5.7748 eV. So the hole adds (-1342.652) − (-1353.777) + (-43.362) − (5.775) = -38.012 eV to the level's depth.

A hole in Mg6's 2p shell, on a 4×4×2 mesh. The settings with the hole are below, and then the last cycles without it and with it.

```
ENCUT = 450
LREAL = Auto
NBANDS = 423
ISMEAR = 0
SIGMA = 0.1
METAGGA = R2SCAN
ICORELEVEL = 2
CLNT = 3
CLN = 2
CLL = 1
CLZ = 1
NELECT = 685.0

       N       E                     dE             d eps       ncg     rms          rms(c)
DAV:  10    -0.135381857172E+04   -0.89584E-04   -0.82656E-03 23535   0.190E-01    0.157E-01
DAV:  11    -0.135381839542E+04    0.17630E-03   -0.80622E-04 19110   0.986E-02
   1 F= -.13538184E+04 E0= -.13537798E+04  d E =-.771788E-01
the core state eigenenergies are
 109-  1s  -1271.9551  2s    -76.4109  2p    -42.5347

       N       E                     dE             d eps       ncg     rms          rms(c)
DAV:  17    -0.134332811676E+04    0.23808E-03   -0.87949E-04 20340   0.697E-02    0.726E-02
DAV:  18    -0.134332815780E+04   -0.41042E-04   -0.10273E-03 19020   0.443E-02
   1 F= -.13433282E+04 E0= -.13432828E+04  d E =-.907750E-01
```

VASP's list of core levels for the supercell without the hole has it at -42.5347 eV, and that run has its Fermi level at 5.7754 eV. So the hole adds (-1343.283) − (-1353.780) + (-42.535) − (5.775) = -37.813 eV to the level's depth.

A hole in Ti2's 2p shell, on a 4×4×2 mesh. The settings with the hole are below, and then the last cycles without it and with it.

```
ENCUT = 450
LREAL = Auto
NBANDS = 424
ISMEAR = 0
SIGMA = 0.1
NELECT = 687.0
METAGGA = R2SCAN
ICORELEVEL = 2
CLNT = 4
CLN = 2
CLL = 1
CLZ = 1

       N       E                     dE             d eps       ncg     rms          rms(c)
DAV:  15    -0.135609885764E+04    0.12189E-03   -0.48830E-03 24240   0.180E-01    0.144E-01
DAV:  16    -0.135609871335E+04    0.14429E-03   -0.17320E-03 23550   0.117E-01
   1 F= -.13560987E+04 E0= -.13560601E+04  d E =-.771898E-01
the core state eigenenergies are
 145-  1s  -4903.3107  2s   -540.6004  2p   -448.4928

       N       E                     dE             d eps       ncg     rms          rms(c)
DAV:  15    -0.159916113322E+04    0.74625E-03   -0.24028E-03 22860   0.123E-01    0.890E-02
DAV:  16    -0.159916112043E+04    0.12796E-04   -0.12295E-03 20565   0.717E-02
   1 F= -.15991611E+04 E0= -.15991177E+04  d E =-.867661E-01
```

VASP's list of core levels for the supercell without the hole has it at -448.4928 eV, and that run has its Fermi level at 5.7999 eV. So the hole adds (-1599.118) − (-1356.060) + (-448.493) − (5.800) = -697.350 eV to the level's depth.

A hole in Ti5's 2p shell, on a 4×4×2 mesh. The settings with the hole are below, and then the last cycles without it and with it.

```
ENCUT = 450
LREAL = Auto
NBANDS = 424
ISMEAR = 0
SIGMA = 0.1
NELECT = 687.0
METAGGA = R2SCAN
ICORELEVEL = 2
CLNT = 4
CLN = 2
CLL = 1
CLZ = 1

       N       E                     dE             d eps       ncg     rms          rms(c)
DAV:  12    -0.135613082171E+04   -0.42646E-04   -0.23924E-03 25395   0.147E-01    0.116E-01
DAV:  13    -0.135613068602E+04    0.13569E-03   -0.83469E-04 19110   0.969E-02
   1 F= -.13561307E+04 E0= -.13560921E+04  d E =-.772086E-01
the core state eigenenergies are
 145-  1s  -4903.8068  2s   -541.3142  2p   -449.1890

       N       E                     dE             d eps       ncg     rms          rms(c)
DAV:  19    -0.159856551499E+04    0.37301E-03   -0.10052E-03 22890   0.777E-02    0.169E-01
DAV:  20    -0.159856552851E+04   -0.13523E-04   -0.13809E-03 24585   0.942E-02
   1 F= -.15985655E+04 E0= -.15985152E+04  d E =-.100635E+00
```

VASP's list of core levels for the supercell without the hole has it at -449.1890 eV, and that run has its Fermi level at 5.8006 eV. So the hole adds (-1598.515) − (-1356.092) + (-449.189) − (5.801) = -697.413 eV to the level's depth.

A site of N has no hole and is too unlike any that has, so N's line isn't given.

| Site | Depth (eV) | Hole taken from | What it adds (eV) | Sum (eV) |
| --- | --- | --- | --- | --- |
| Mg1 | 49.136 | Mg1 | -38.012 | 11.125 |
| Mg2 | 48.297 | Mg6 | -37.813 | 10.484 |
| Mg3 | 49.136 | Mg1 | -38.012 | 11.125 |
| Mg4 | 48.298 | Mg6 | -37.813 | 10.485 |
| Mg5 | 49.481 | Mg1 | -38.012 | 11.469 |
| Mg6 | 48.307 | Mg6 | -37.813 | 10.494 |
| Ti1 | 455.025 | Ti5 | -697.413 | -242.388 |
| Ti2 | 454.320 | Ti2 | -697.350 | -243.030 |
| Ti3 | 455.027 | Ti5 | -697.413 | -242.386 |
| Ti4 | 454.317 | Ti2 | -697.350 | -243.034 |
| Ti5 | 455.024 | Ti5 | -697.413 | -242.389 |
| Ti6 | 454.320 | Ti2 | -697.350 | -243.030 |

## MgH2, a competing phase

Within 0.02 Å its space group is P42/mnm, and its cell of 6 atoms has these vectors in Å, which fix x, y and z: a₁ = (0.0000, 0.0000, 2.9901); a₂ = (4.4659, 0.0000, 0.0000); a₃ = (0.0000, 4.4659, 0.0000). Each atom's number in VASP's tables for this cell (a supercell has its own), its site and its fractional coordinates are:

```
  1 H1    0.00000 0.69540 0.69540
  2 H1    0.50000 0.80460 0.19540
  3 H1    0.00000 0.30460 0.30460
  4 H1    0.50000 0.19540 0.80460
  5 Mg1   0.50000 0.50000 0.50000
  6 Mg1   0.00000 0.00000 0.00000
```

| Site | Atoms in the cell | Neighbours (within 1.2 times either atom's nearest, as they are or scaled by covalent radii, with no atom but hydrogen between; a cation among anions lists only those) |
| --- | --- | --- |
| H1 | 4 | 3 Mg at 1.92–1.94 Å |
| Mg1 | 2 | 6 H at 1.92–1.94 Å |

The ground state in r²SCAN, on a 8×5×5 mesh, where the highest filled level is at -0.8165 and the lowest empty one at 3.5931 eV. Its core levels, by atom, are:

```
       N       E                     dE             d eps       ncg     rms          rms(c)
DAV:   9    -0.237091406552E+02   -0.54965E-06   -0.63672E-08   576   0.155E-03
   1 F= -.23709141E+02 E0= -.23709141E+02  d E =-.945083E-14

the core state eigenenergies are
   1-
   2-
   3-
   4-
   5-  1s  -1276.1669  2s    -80.5502  2p    -46.6721
   6-  1s  -1276.1669  2s    -80.5502  2p    -46.6721
```

The ground state in LAK, on a 8×5×5 mesh, where the highest filled level is at -0.8712 and the lowest empty one at 3.8068 eV. Its core levels, by atom, are:

```
       N       E                     dE             d eps       ncg     rms          rms(c)
DAV:  11    -0.173168758581E+02    0.12069E-06   -0.17481E-07   544   0.213E-03
   1 F= -.17316876E+02 E0= -.17316876E+02  d E =-.822540E-13

the core state eigenenergies are
   1-
   2-
   3-
   4-
   5-  1s  -1277.9025  2s    -82.1967  2p    -47.8843
   6-  1s  -1277.9025  2s    -82.1967  2p    -47.8843
```

A level's depth is the highest filled level less its own energy:

| Site | Shell | Depth in r²SCAN (eV) | Depth in LAK (eV) |
| --- | --- | --- | --- |
| Mg1 | 2p | 45.856 | 47.013 |

Its holes are made in a supercell of 48 atoms, in which a hole's images lie at least 8.7 Å away. The electron leaves the cell, whose charge a uniform background cancels.

The charge's images are screened by the electrons' permittivity, which r²SCAN gives, for independent particles and at zero frequency, as:

```
  frequency dependent      REAL DIELECTRIC FUNCTION (independent particle, no local field effects) density-density
     E(ev)        X           Y           Z          XY          YZ          ZX
  --------------------------------------------------------------------------------------------------------------
    0.000000    3.538834    3.538834    3.577666   -0.000000    0.000000    0.000000
```

With it, Ewald's sum for a point charge in this supercell gives 0.749 eV, which the images have taken off the hole's energy and is added back.

A hole in Mg1's 2p shell, on a 3×3×3 mesh. The settings with the hole are below, and then the last cycles without it and with it.

```
ENCUT = 450
LREAL = Auto
NBANDS = 40
ISMEAR = 0
SIGMA = 0.03
METAGGA = R2SCAN
ICORELEVEL = 2
CLNT = 2
CLN = 2
CLL = 1
CLZ = 1
NELECT = 64.0

       N       E                     dE             d eps       ncg     rms          rms(c)
DAV:   5    -0.189756546880E+03    0.10947E-03   -0.27875E-04   704   0.706E-02    0.106E-02
DAV:   6    -0.189756548278E+03   -0.13975E-05   -0.10669E-05   488   0.162E-02
   1 F= -.18975655E+03 E0= -.18975655E+03  d E =-.121114E-13
the core state eigenenergies are
  33-  1s  -1276.1689  2s    -80.5517  2p    -46.6736

       N       E                     dE             d eps       ncg     rms          rms(c)
DAV:   9    -0.181112127010E+03   -0.19229E-03   -0.20961E-03   744   0.199E-01    0.228E-02
DAV:  10    -0.181112115873E+03    0.11136E-04   -0.39035E-05   512   0.366E-02
   1 F= -.18111212E+03 E0= -.18111212E+03  d E =-.928431E-13
```

VASP's list of core levels for the supercell without the hole has it at -46.6736 eV. So the hole adds (-181.112) − (-189.757) + (-46.674) + 0.749 = -37.280 eV to the level's depth.

| Site | Depth (eV) | Hole taken from | What it adds (eV) | Sum (eV) |
| --- | --- | --- | --- | --- |
| Mg1 | 45.856 | Mg1 | -37.280 | 8.576 |

## TiN, a competing phase

Within 0.02 Å its space group is Fm-3m, and its cell of 2 atoms has these vectors in Å, which fix x, y and z: a₁ = (0.0000, 2.1122, 2.1122); a₂ = (2.1122, 0.0000, 2.1122); a₃ = (2.1122, 2.1122, 0.0000). Each atom's number in VASP's tables for this cell (a supercell has its own), its site and its fractional coordinates are:

```
  1 N1    0.50000 0.50000 0.50000
  2 Ti1   0.00000 0.00000 0.00000
```

| Site | Atoms in the cell | Neighbours (within 1.2 times either atom's nearest, as they are or scaled by covalent radii, with no atom but hydrogen between; a cation among anions lists only those) |
| --- | --- | --- |
| N1 | 1 | 6 Ti at 2.11 Å |
| Ti1 | 1 | 6 N at 2.11 Å |

The ground state in r²SCAN, on a 14×14×14 mesh, where the Fermi level is at 12.4929 eV. Its core levels, by atom, are:

```
       N       E                     dE             d eps       ncg     rms          rms(c)
DAV:   8    -0.282686278811E+02   -0.28441E-06   -0.35928E-07  2744   0.204E-02
   1 F= -.28268628E+02 E0= -.28266197E+02  d E =-.486111E-02

the core state eigenenergies are
   1-  1s   -376.1097
   2-  1s  -4896.9978  2s   -534.3726  2p   -442.2585
```

The ground state in LAK, on a 14×14×14 mesh, where the Fermi level is at 12.8300 eV. Its core levels, by atom, are:

```
       N       E                     dE             d eps       ncg     rms          rms(c)
DAV:   9    -0.154770609193E+02   -0.29103E-06   -0.23164E-08  2184   0.360E-03
   1 F= -.15477061E+02 E0= -.15474640E+02  d E =-.484101E-02

the core state eigenenergies are
   1-  1s   -376.3170
   2-  1s  -4905.0360  2s   -538.0619  2p   -446.2869
```

A level's depth is the Fermi level less its own energy:

| Site | Shell | Depth in r²SCAN (eV) | Depth in LAK (eV) |
| --- | --- | --- | --- |
| N1 | 1s | 388.603 | 389.147 |
| Ti1 | 2p | 454.751 | 459.117 |

Its holes are made in a supercell of 54 atoms, in which a hole's images lie at least 9.0 Å away. It has no gap, so the electron stays in the cell, at the Fermi level.

A hole in N1's 1s shell, on a 5×5×5 mesh. The settings with the hole are below, and then the last cycles without it and with it.

```
ENCUT = 450
LREAL = Auto
NBANDS = 227
ISMEAR = 0
SIGMA = 0.1
METAGGA = R2SCAN
ICORELEVEL = 2
CLNT = 1
CLN = 1
CLL = 0
CLZ = 1
NELECT = 406.0

       N       E                     dE             d eps       ncg     rms          rms(c)
DAV:  13    -0.700463059532E+03    0.68493E-04   -0.28697E-04  9020   0.672E-02    0.416E-02
DAV:  14    -0.700463039877E+03    0.19655E-04   -0.12212E-04  6490   0.488E-02
   1 F= -.70046304E+03 E0= -.70039884E+03  d E =-.128408E+00
the core state eigenenergies are
   1-  1s   -379.0941

       N       E                     dE             d eps       ncg     rms          rms(c)
DAV:  15    -0.783206889143E+03    0.30156E-05   -0.20650E-03 10370   0.150E-01    0.552E-02
DAV:  16    -0.783206875435E+03    0.13708E-04   -0.28190E-04  8730   0.410E-02
   1 F= -.78320688E+03 E0= -.78314560E+03  d E =-.122555E+00
```

VASP's list of core levels for the supercell without the hole has it at -379.0941 eV, and that run has its Fermi level at 9.5546 eV. So the hole adds (-783.146) − (-700.399) + (-379.094) − (9.555) = -471.395 eV to the level's depth.

A hole in Ti1's 2p shell, on a 5×5×5 mesh. The settings with the hole are below, and then the last cycles without it and with it.

```
ENCUT = 450
LREAL = Auto
NBANDS = 228
ISMEAR = 0
SIGMA = 0.1
NELECT = 408.0
METAGGA = R2SCAN
ICORELEVEL = 2
CLNT = 2
CLN = 2
CLL = 1
CLZ = 1

       N       E                     dE             d eps       ncg     rms          rms(c)
DAV:  10    -0.702789600285E+03    0.36227E-07   -0.81220E-04 12444   0.121E-01    0.342E-02
DAV:  11    -0.702789595849E+03    0.44363E-05   -0.78926E-05  5928   0.533E-02
   1 F= -.70278960E+03 E0= -.70272540E+03  d E =-.128388E+00
the core state eigenenergies are
  28-  1s  -4899.8204  2s   -537.2186  2p   -445.1016

       N       E                     dE             d eps       ncg     rms          rms(c)
DAV:  17    -0.945638541596E+03   -0.13653E-03   -0.13631E-03 10872   0.853E-02    0.133E-01
DAV:  18    -0.945638511353E+03    0.30243E-04   -0.85789E-05  6200   0.431E-02
   1 F= -.94563851E+03 E0= -.94557486E+03  d E =-.127310E+00
```

VASP's list of core levels for the supercell without the hole has it at -445.1016 eV, and that run has its Fermi level at 9.6080 eV. So the hole adds (-945.575) − (-702.725) + (-445.102) − (9.608) = -697.559 eV to the level's depth.

| Site | Depth (eV) | Hole taken from | What it adds (eV) | Sum (eV) |
| --- | --- | --- | --- | --- |
| N1 | 388.603 | N1 | -471.395 | -82.793 |
| Ti1 | 454.751 | Ti1 | -697.559 | -242.808 |

## Shifts

The mean of Mg's sums in MgH2, weighted by atoms, is 8.576 eV. So Mg1's line lies at 11.125 − (8.576) = +2.55 eV from it. The column without the hole is the same difference of the depths alone, and the error bar is how much that changes in LAK.

| Element | Reference | Mean of its sums (eV) |
| --- | --- | --- |
| Mg | MgH2 | 8.576 |
| Ti | TiN | -242.808 |

A phase without spin is run without it even with a hole, though a hole on Ti can then gain a moment and lie lower, by up to most of a line's width, which ± leaves out.

| Line | Phase | Site | Atoms | Reference | Shift (eV) | That shell's level, without the hole (eV) | Own hole |
| --- | --- | --- | --- | --- | --- | --- | --- |
| Mg 2p | S1 | Mg1 | 2 | MgH2 | +2.55 ± 0.20 | +3.28 | yes |
| Mg 2p | S1 | Mg2 | 2 | MgH2 | +1.91 ± 0.30 | +2.44 | no |
| Mg 2p | S1 | Mg3 | 2 | MgH2 | +2.55 ± 0.20 | +3.28 | no |
| Mg 2p | S1 | Mg4 | 2 | MgH2 | +1.91 ± 0.30 | +2.44 | no |
| Mg 2p | S1 | Mg5 | 2 | MgH2 | +2.89 ± 0.24 | +3.63 | no |
| Mg 2p | S1 | Mg6 | 2 | MgH2 | +1.92 ± 0.30 | +2.45 | yes |
| Ti 2p | S1 | Ti1 | 2 | TiN | +0.42 ± 0.04 | +0.27 | no |
| Ti 2p | S1 | Ti2 | 2 | TiN | -0.22 ± 0.01 | -0.43 | yes |
| Ti 2p | S1 | Ti3 | 2 | TiN | +0.42 ± 0.05 | +0.28 | no |
| Ti 2p | S1 | Ti4 | 2 | TiN | -0.23 ± 0.02 | -0.43 | no |
| Ti 2p | S1 | Ti5 | 2 | TiN | +0.42 ± 0.04 | +0.27 | yes |
| Ti 2p | S1 | Ti6 | 2 | TiN | -0.22 ± 0.01 | -0.43 | no |

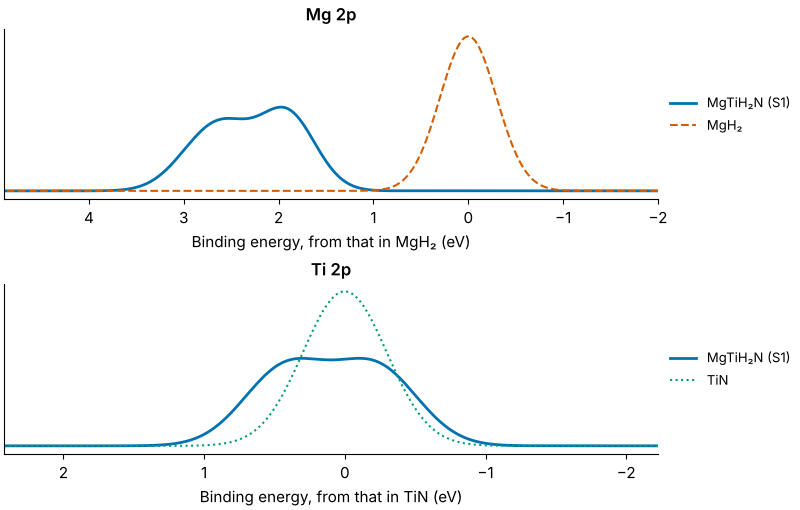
The core-level photoemission lines of MgTiH2N (S1) and of its competing phases, with a core hole, in r²SCAN. Each crystal's energies are counted from its own valence top, or Fermi level if it has no gap, so unless both are metals, an offset between two crystals' lines includes the difference between those zeros. Each panel's zero is the mean line of the phase that its axis names. Lines are drawn 0.7 eV wide, without spin–orbit partners or satellites.

## Wall times

Each is the whole time from the start to the converged result. Like runs can differ several times over from one machine to another.

```
VASP, r²SCAN, core levels, MgTiH2N (S1), 60 atoms, 500 eV, 7×7×2 k-points: 26.0 min on 16 virtual CPU cores (Intel(R) Xeon(R) Processor)
VASP, LAK, core levels, MgTiH2N (S1), 60 atoms, 500 eV, 7×7×2 k-points: 15.5 min on 16 virtual CPU cores (AMD EPYC)
VASP, r²SCAN, ground state, a hole in N2's 1s and its K edge, MgTiH2N (S1), 180 atoms, 450 eV, 4×4×2 k-points, then 1260 bands on 5×5×2: 136.3 min on 60 virtual CPU cores (AMD EPYC)
VASP, r²SCAN, ground state and a hole in Mg1's 2p, MgTiH2N (S1), 180 atoms, 450 eV, 4×4×2 k-points: 31.3 min on 60 virtual CPU cores (Intel(R) Xeon(R) Processor)
VASP, r²SCAN, ground state and a hole in Mg6's 2p, MgTiH2N (S1), 180 atoms, 450 eV, 4×4×2 k-points: 44.7 min on 60 virtual CPU cores (Intel(R) Xeon(R) Processor)
VASP, r²SCAN, ground state and a hole in Ti2's 2p, MgTiH2N (S1), 180 atoms, 450 eV, 4×4×2 k-points: 47.4 min on 60 virtual CPU cores (AMD EPYC)
VASP, r²SCAN, ground state and a hole in Ti5's 2p, MgTiH2N (S1), 180 atoms, 450 eV, 4×4×2 k-points: 80.2 min on 60 virtual CPU cores (AMD EPYC)
VASP, r²SCAN, core levels, MgH2, 6 atoms, 500 eV, 8×5×5 k-points: 0.27 min on 16 virtual CPU cores (Intel(R) Xeon(R) Processor)
VASP, LAK, core levels, MgH2, 6 atoms, 500 eV, 8×5×5 k-points: 0.27 min on 16 virtual CPU cores (Intel(R) Xeon(R) Processor)
VASP, r²SCAN, permittivity, MgH2, 6 atoms, 450 eV, 7×5×5 k-points: 0.80 min on 16 virtual CPU cores (AMD EPYC)
VASP, r²SCAN, ground state and a hole in Mg1's 2p, MgH2, 48 atoms, 450 eV, 3×3×3 k-points: 0.97 min on 16 virtual CPU cores (Intel(R) Xeon(R) Processor)
VASP, r²SCAN, core levels, TiN, 2 atoms, 500 eV, 14×14×14 k-points: 0.27 min on 16 virtual CPU cores (AMD EPYC)
VASP, LAK, core levels, TiN, 2 atoms, 500 eV, 14×14×14 k-points: 0.32 min on 16 virtual CPU cores (Intel(R) Xeon(R) Processor)
VASP, r²SCAN, ground state, a hole in N1's 1s and its K edge, TiN, 54 atoms, 450 eV, 5×5×5 k-points, then 540 bands on 5×5×5: 4.3 min on 60 virtual CPU cores (AMD EPYC)
VASP, r²SCAN, ground state and a hole in Ti1's 2p, TiN, 54 atoms, 450 eV, 5×5×5 k-points: 17.4 min on 16 virtual CPU cores (AMD EPYC)
```
